# The orderings of TaTlRuO5 on framework F1

The nominal charges in TaTlRuO5 are Ta +5, Tl +1, Ru +4 and O -2. This lists ways in which its elements can be arranged on one framework, each relaxed, atoms and cell together. These energies come from a learned interatomic potential, not from DFT, and are for static structures at zero pressure.

Framework F1 was taken from state S6. In its cell of 32 atoms, Ru and Ta share sites, which gives 70 arrangements. With the shared sites taken as alike it has space group P-1, and 4 symmetry operations map the cell on itself. Symmetry leaves 22 distinct ones, and all were relaxed. In 3 the atoms left the framework as they relaxed.

The mean cell, in Å and degrees: a 7.583, b 7.350, c 9.655, α 106.0, β 93.7, γ 69.2
Its other atoms, in fractional coordinates:
Tl 0.755 0.034 0.092
Tl 0.810 0.966 0.471
Tl 0.255 0.037 0.593
Tl 0.312 0.966 0.974
O 0.126 0.226 0.217
O 0.424 0.382 0.240
O 0.745 0.500 0.244
O 0.069 0.615 0.253
O 0.365 0.778 0.272
O 0.378 0.220 0.471
O 0.174 0.385 0.990
O 0.495 0.499 0.996
O 0.316 0.617 0.500
O 0.113 0.776 0.023
O 0.626 0.225 0.716
O 0.924 0.383 0.739
O 0.246 0.500 0.745
O 0.569 0.617 0.754
O 0.865 0.778 0.772
O 0.877 0.220 0.969
O 0.671 0.386 0.489
O 0.994 0.499 0.497
O 0.818 0.614 0.999
O 0.613 0.777 0.522
The shared sites:
1 0.535 0.585 0.368
2 0.206 0.410 0.374
3 0.285 0.586 0.125
4 0.954 0.419 0.119
5 0.037 0.584 0.867
6 0.704 0.409 0.870
7 0.783 0.586 0.623
8 0.455 0.422 0.620

Each line gives the elements on the shared sites in that order, the space group before relaxing if it isn't P1, the number of arrangements that symmetry makes the same as this one, the relaxed volume in Å³/atom, and the energy in meV per atom above the lowest state of TaTlRuO5 that the search found. 

Ta Ta Ru Ru Ta Ru Ta Ru, ×4, 14.78, +32.0
Ru Ta Ta Ru Ta Ru Ta Ru, ×4, 14.99, +23.8
Ru Ru Ru Ru Ta Ta Ta Ta, P-1, ×2, 15.52, +39.4
Ta Ru Ru Ta Ru Ta Ta Ru, P-1, ×2, 14.90, +37.2
Ru Ru Ru Ta Ta Ru Ta Ta, ×4, 14.51, +17.9, left the framework
Ru Ru Ta Ta Ru Ru Ta Ta, ×2, 14.66, +38.0
Ru Ru Ru Ta Ta Ta Ta Ru, ×4, 14.66, +21.7
Ta Ru Ru Ta Ru Ru Ta Ta, ×4, 15.30, +38.3, left the framework
Ta Ru Ta Ru Ta Ru Ta Ru, ×2, 14.90, +63.6
Ta Ta Ru Ta Ru Ru Ta Ru, ×4, 14.79, +18.0
Ta Ru Ru Ta Ta Ru Ta Ru, ×4, 14.72, +23.5
Ru Ru Ta Ta Ta Ru Ta Ru, ×4, 14.47, +32.1
Ru Ru Ta Ru Ta Ta Ta Ru, ×4, 14.64, +19.7
Ta Ru Ru Ru Ta Ta Ta Ru, ×4, 14.48, +32.0
Ta Ta Ru Ru Ru Ta Ta Ru, ×4, 14.63, +24.3
Ru Ta Ta Ru Ru Ta Ta Ru, P-1, ×1, 15.10, +7.7
Ta Ta Ru Ru Ru Ru Ta Ta, P-1, ×2, 14.78, +35.4
Ru Ta Ru Ru Ta Ta Ta Ru, ×4, 14.78, +29.4
Ta Ru Ru Ru Ta Ru Ta Ta, ×4, 14.69, +32.3
Ta Ru Ta Ta Ru Ru Ta Ru, ×4, 14.77, +32.2
Ru Ta Ru Ta Ta Ru Ta Ru, P-1, ×2, 14.84, +37.9
Ta Ru Ru Ta Ta Ru Ru Ta, P-1, ×1, 15.09, +7.7, left the framework

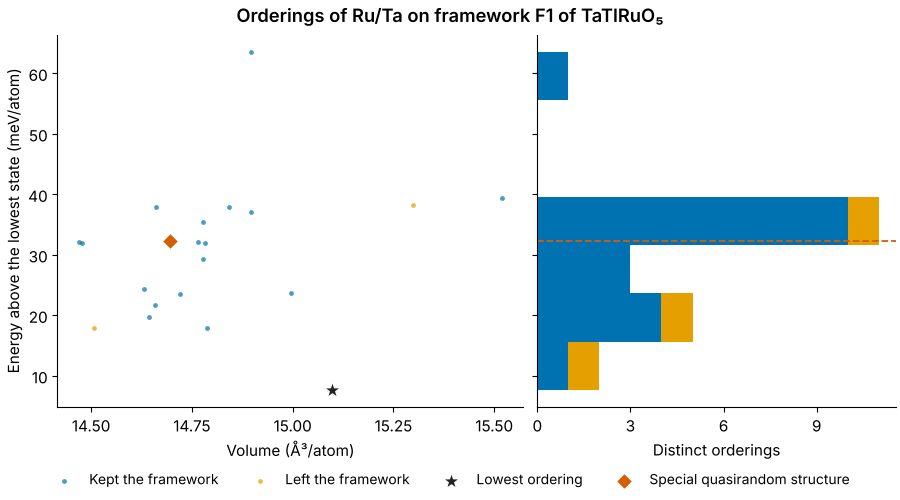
The 22 distinct orderings of Ru/Ta in the 32-atom cell of framework F1 lie from +7.7 to +63.6 meV/atom once relaxed. The special quasirandom structure lies at +32.3. The mean over all arrangements is +29.0. In 3 the atoms left the framework.
